# The orderings of USb3Ir2 on framework F1

USb3Ir2 is treated as an alloy, with no charges. This lists ways in which its elements can be arranged on one framework, each relaxed, atoms and cell together. These energies come from the open learned potential PET-OMat (pet-omat-s v1.0.0), an open potential that learned PBE, not from DFT, and are for static structures at zero pressure.

Framework F1 was taken from state S2. In its cell of 48 atoms, Sb and U share sites, which gives 10518300 arrangements. With the shared sites taken as alike it has space group P1, and 1 symmetry operations map the cell on itself. 587 distinct ones were relaxed. A lattice cluster expansion proposed most of them, by importance sampling, but every energy is the potential's own. In 324 the atoms left the framework as they relaxed.

The mean cell, in Å and degrees: a 7.227, b 9.320, c 16.184, α 89.7, β 90.0, γ 89.8
Its other atoms, in fractional coordinates:
Ir 0.013 0.744 0.078
Ir 0.015 0.501 0.349
Ir 0.507 0.237 0.431
Ir 0.020 0.209 0.089
Ir 0.515 0.716 0.420
Ir 0.514 0.987 0.162
Ir 0.975 0.983 0.336
Ir 0.503 0.479 0.171
Ir 0.012 0.238 0.580
Ir 0.020 0.965 0.844
Ir 0.521 0.742 0.934
Ir 0.014 0.714 0.589
Ir 0.512 0.205 0.924
Ir 0.510 0.475 0.666
Ir 0.025 0.466 0.843
Ir 0.508 0.976 0.671
The shared sites:
1 0.672 0.469 0.510
2 0.856 0.810 0.458
3 0.558 0.983 0.337
4 0.049 0.478 0.171
5 0.341 0.336 0.047
6 0.705 0.233 0.177
7 0.702 0.082 0.542
8 0.193 0.094 0.216
9 0.348 0.231 0.648
10 0.836 0.860 0.203
11 0.689 0.597 0.293
12 0.351 0.742 0.149
13 0.702 0.599 0.047
14 0.330 0.361 0.311
15 0.193 0.083 0.461
16 0.843 0.254 0.364
17 0.752 0.970 0.002
18 0.264 0.000 0.001
19 0.504 0.475 0.839
20 0.037 0.977 0.669
21 0.347 0.812 0.552
22 0.691 0.723 0.670
23 0.838 0.330 0.963
24 0.184 0.582 0.709
25 0.207 0.210 0.828
26 0.839 0.355 0.708
27 0.697 0.089 0.800
28 0.184 0.475 0.502
29 0.211 0.743 0.329
30 0.343 0.844 0.800
31 0.191 0.627 0.960
32 0.839 0.720 0.845

Each line gives the elements on the shared sites in that order, the space group before relaxing if it isn't P1, the number of arrangements that symmetry makes the same as this one, the relaxed volume in Å³/atom, and the energy in meV per atom above the lowest state of USb3Ir2 that the search found. These are the 100 lowest of the 587, in no order.

U Sb U U Sb Sb Sb Sb Sb Sb Sb Sb Sb Sb Sb Sb Sb U U U Sb Sb Sb Sb Sb Sb U U Sb Sb Sb Sb, ×1, 22.30, +31.1
U Sb U Sb U Sb Sb Sb Sb Sb Sb Sb Sb Sb Sb Sb U U U U Sb Sb Sb Sb Sb Sb Sb U Sb Sb Sb Sb, ×1, 22.20, +30.9
U Sb U U Sb Sb Sb Sb Sb Sb Sb Sb Sb Sb Sb Sb Sb U U U Sb Sb Sb Sb U Sb Sb U Sb Sb Sb Sb, ×1, 22.32, +28.2
U U U Sb Sb Sb Sb Sb Sb Sb Sb Sb Sb Sb Sb Sb U U U U Sb Sb Sb Sb Sb Sb Sb U Sb Sb Sb Sb, ×1, 22.18, +36.4
Sb Sb U U Sb Sb Sb Sb Sb Sb Sb U Sb Sb Sb Sb U U U U Sb Sb Sb Sb Sb Sb Sb U Sb Sb Sb Sb, ×1, 22.39, +32.8
U Sb U U Sb Sb Sb Sb Sb Sb Sb Sb Sb Sb Sb Sb Sb U U U Sb U Sb Sb Sb Sb Sb U Sb Sb Sb Sb, ×1, 22.39, +33.2
Sb Sb U U Sb Sb Sb Sb Sb Sb Sb Sb Sb Sb Sb Sb U U U U U Sb Sb Sb Sb Sb Sb U Sb Sb Sb Sb, ×1, 22.34, +27.9
U Sb U Sb Sb Sb Sb Sb Sb Sb Sb Sb Sb Sb Sb Sb U U U U Sb Sb Sb U Sb Sb Sb U Sb Sb Sb Sb, ×1, 22.18, +37.7
Sb Sb U U Sb Sb Sb Sb Sb Sb Sb Sb Sb Sb Sb U U U U U Sb Sb Sb Sb Sb Sb Sb U Sb Sb Sb Sb, ×1, 22.33, +29.5
U Sb U U Sb Sb Sb Sb Sb Sb Sb Sb Sb Sb Sb Sb U Sb U U Sb Sb Sb Sb Sb Sb U U Sb Sb Sb Sb, ×1, 22.34, +28.6
U Sb U U Sb Sb Sb Sb Sb Sb Sb Sb Sb Sb Sb Sb U U U Sb Sb Sb Sb Sb Sb U Sb U Sb Sb Sb Sb, ×1, 22.20, +36.4
U Sb U U Sb Sb Sb Sb Sb Sb Sb Sb Sb Sb Sb Sb U U U Sb U Sb Sb Sb Sb Sb Sb U Sb Sb Sb Sb, ×1, 22.20, +30.9
U Sb U U Sb Sb Sb Sb Sb Sb Sb Sb Sb Sb Sb Sb Sb U U U Sb Sb U Sb Sb Sb Sb U Sb Sb Sb Sb, ×1, 22.33, +30.7
Sb Sb U U Sb Sb Sb Sb Sb Sb Sb Sb Sb Sb Sb Sb U U U U Sb Sb Sb Sb Sb Sb Sb U U Sb Sb Sb, ×1, 22.32, +28.2
U Sb U U Sb Sb Sb Sb Sb Sb Sb Sb Sb Sb Sb Sb U U U U Sb Sb Sb Sb Sb Sb Sb Sb Sb Sb Sb U, ×1, 22.39, +33.0
U Sb Sb U Sb Sb Sb Sb Sb Sb Sb Sb Sb Sb Sb Sb U U U U Sb Sb Sb Sb Sb Sb Sb U Sb Sb Sb U, ×1, 22.18, +37.1
Sb Sb U U Sb Sb Sb U Sb Sb Sb Sb Sb Sb Sb Sb U U U U Sb Sb Sb Sb Sb Sb Sb U Sb Sb Sb Sb, ×1, 22.41, +32.2
U Sb U U Sb Sb Sb Sb Sb Sb Sb Sb Sb Sb Sb Sb U Sb U U Sb Sb U Sb Sb Sb Sb U Sb Sb Sb Sb, ×1, 22.34, +28.0
U Sb U U Sb Sb Sb Sb Sb Sb Sb Sb Sb Sb Sb Sb U U Sb U Sb Sb Sb Sb Sb Sb U U Sb Sb Sb Sb, ×1, 22.19, +36.7
Sb Sb U U Sb Sb Sb Sb Sb Sb Sb Sb Sb Sb Sb Sb U U U U Sb Sb Sb Sb Sb U Sb U Sb Sb Sb Sb, ×1, 22.34, +29.9
U Sb Sb U Sb U Sb Sb Sb Sb Sb Sb Sb Sb Sb Sb U U U U Sb Sb Sb Sb Sb Sb Sb U Sb Sb Sb Sb, ×1, 22.19, +35.0
U Sb U U Sb Sb Sb Sb Sb Sb Sb Sb Sb Sb Sb Sb U U Sb U Sb U Sb Sb Sb Sb Sb U Sb Sb Sb Sb, ×1, 22.19, +35.0
U Sb U U Sb Sb Sb Sb Sb Sb Sb Sb U Sb Sb Sb U U U U Sb Sb Sb Sb Sb Sb Sb Sb Sb Sb Sb Sb, ×1, 22.40, +31.3
U Sb Sb U Sb Sb Sb Sb Sb Sb Sb Sb U Sb Sb Sb U U U U Sb Sb Sb Sb Sb Sb Sb U Sb Sb Sb Sb, ×1, 22.18, +35.9
U Sb U U Sb Sb Sb Sb Sb Sb Sb Sb Sb Sb Sb U U U U Sb Sb Sb Sb Sb Sb Sb Sb U Sb Sb Sb Sb, ×1, 22.17, +35.6
U Sb U U Sb Sb Sb Sb Sb Sb Sb Sb Sb Sb Sb Sb U U U U Sb Sb Sb Sb Sb Sb Sb Sb Sb Sb U Sb, ×1, 22.39, +32.3
U Sb Sb U Sb Sb Sb Sb Sb Sb Sb Sb Sb Sb Sb Sb U U U U Sb Sb Sb Sb Sb Sb Sb U Sb Sb U Sb, ×1, 22.19, +37.0
U Sb U U Sb Sb Sb Sb Sb Sb Sb U Sb Sb Sb Sb U Sb U U Sb Sb Sb Sb Sb Sb Sb U Sb Sb Sb Sb, ×1, 22.33, +29.7
Sb Sb U U Sb Sb Sb Sb Sb Sb Sb Sb Sb U Sb Sb U U U U Sb Sb Sb Sb Sb Sb Sb U Sb Sb Sb Sb, ×1, 22.34, +28.5
U Sb U U Sb Sb Sb Sb Sb U Sb Sb Sb Sb Sb Sb U Sb U U Sb Sb Sb Sb Sb Sb Sb U Sb Sb Sb Sb, ×1, 22.34, +28.4
U Sb U U Sb Sb Sb Sb U Sb Sb Sb Sb Sb Sb Sb Sb U U U Sb Sb Sb Sb Sb Sb Sb U Sb Sb Sb Sb, ×1, 22.40, +32.8
U Sb U U Sb Sb Sb Sb Sb Sb Sb Sb Sb Sb Sb U Sb U U U Sb Sb Sb Sb Sb Sb Sb U Sb Sb Sb Sb, ×1, 22.39, +33.3
U Sb U U Sb Sb Sb Sb Sb Sb Sb Sb Sb Sb Sb Sb U U U U Sb Sb Sb U Sb Sb Sb Sb Sb Sb Sb Sb, ×1, 22.31, +31.1
U Sb U U Sb Sb Sb Sb Sb Sb U Sb Sb Sb Sb Sb U U U U Sb Sb Sb Sb Sb Sb Sb Sb Sb Sb Sb Sb, ×1, 22.34, +28.7
U Sb Sb U Sb Sb Sb Sb Sb Sb Sb Sb Sb Sb Sb Sb U U U U Sb Sb Sb U Sb Sb Sb U Sb Sb Sb Sb, ×1, 22.19, +37.1
U Sb U U Sb Sb Sb Sb Sb Sb Sb Sb Sb Sb Sb Sb Sb U U U U Sb Sb Sb Sb Sb Sb U Sb Sb Sb Sb, ×1, 22.39, +31.4
Sb Sb U U Sb Sb Sb Sb Sb Sb Sb Sb Sb Sb Sb Sb U U U U Sb U Sb Sb Sb Sb Sb U Sb Sb Sb Sb, ×1, 22.33, +29.6
U Sb U U Sb Sb Sb Sb Sb Sb Sb U Sb Sb Sb Sb Sb U U U Sb Sb Sb Sb Sb Sb Sb U Sb Sb Sb Sb, ×1, 22.32, +27.8
U U Sb U Sb Sb Sb Sb Sb Sb Sb Sb Sb Sb Sb Sb U U U U Sb Sb Sb Sb Sb Sb Sb U Sb Sb Sb Sb, ×1, 22.20, +31.0
U U U U Sb Sb Sb Sb Sb Sb Sb Sb Sb Sb Sb Sb U U U U Sb Sb Sb Sb Sb Sb Sb Sb Sb Sb Sb Sb, ×1, 22.34, +28.0
U Sb U U Sb Sb Sb Sb Sb Sb Sb Sb Sb Sb Sb Sb U U U U Sb Sb Sb Sb Sb Sb Sb Sb Sb U Sb Sb, ×1, 22.40, +32.9
U Sb U U U Sb Sb Sb Sb Sb Sb Sb Sb Sb Sb Sb U U U U Sb Sb Sb Sb Sb Sb Sb Sb Sb Sb Sb Sb, ×1, 22.40, +31.6
Sb Sb U U Sb Sb Sb Sb Sb Sb Sb Sb Sb Sb Sb Sb U U U U Sb Sb Sb Sb U Sb Sb U Sb Sb Sb Sb, ×1, 22.41, +32.3
U Sb Sb U U Sb Sb Sb Sb Sb Sb Sb Sb Sb Sb Sb U U U U Sb Sb Sb Sb Sb Sb Sb U Sb Sb Sb Sb, ×1, 22.18, +36.3
U Sb U U Sb Sb Sb Sb Sb Sb Sb Sb Sb Sb Sb U U Sb U U Sb Sb Sb Sb Sb Sb Sb U Sb Sb Sb Sb, ×1, 22.39, +33.0
U Sb U U Sb Sb Sb U Sb Sb Sb Sb Sb Sb Sb Sb U U Sb U Sb Sb Sb Sb Sb Sb Sb U Sb Sb Sb Sb, ×1, 22.19, +37.1
U Sb U U Sb Sb Sb Sb U Sb Sb Sb Sb Sb Sb Sb U Sb U U Sb Sb Sb Sb Sb Sb Sb U Sb Sb Sb Sb, ×1, 22.40, +33.1
Sb Sb U U Sb Sb Sb Sb Sb Sb Sb Sb Sb Sb Sb Sb U U U U Sb Sb Sb Sb Sb Sb U U Sb Sb Sb Sb, ×1, 22.39, +33.1
U Sb U U Sb Sb Sb Sb Sb Sb Sb Sb Sb Sb Sb Sb U U Sb U Sb Sb Sb Sb Sb U Sb U Sb Sb Sb Sb, ×1, 22.20, +32.1
U Sb U U Sb Sb Sb Sb Sb U Sb Sb Sb Sb Sb Sb U U Sb U Sb Sb Sb Sb Sb Sb Sb U Sb Sb Sb Sb, ×1, 22.19, +36.8
U Sb U U Sb Sb Sb Sb Sb Sb Sb Sb Sb Sb Sb Sb U U Sb U U Sb Sb Sb Sb Sb Sb U Sb Sb Sb Sb, ×1, 22.18, +36.3
U Sb U U Sb Sb Sb Sb Sb Sb Sb Sb Sb Sb Sb Sb U U U U Sb Sb Sb Sb Sb Sb Sb U Sb Sb Sb Sb, ×1, 22.09, -1.1
U Sb U U Sb Sb Sb Sb Sb Sb Sb Sb Sb Sb Sb Sb U Sb U U Sb Sb Sb Sb Sb Sb Sb U U Sb Sb Sb, ×1, 22.39, +33.5
U Sb U Sb Sb U Sb Sb Sb Sb Sb Sb Sb Sb Sb Sb U U U U Sb Sb Sb Sb Sb Sb Sb U Sb Sb Sb Sb, ×1, 22.21, +31.5
U Sb U U Sb Sb Sb Sb Sb Sb Sb Sb Sb Sb Sb Sb Sb U U U Sb Sb Sb Sb Sb U Sb U Sb Sb Sb Sb, ×1, 22.40, +32.7
Sb Sb U U Sb Sb U Sb Sb Sb Sb Sb Sb Sb Sb Sb U U U U Sb Sb Sb Sb Sb Sb Sb U Sb Sb Sb Sb, ×1, 22.34, +32.3
Sb Sb U U Sb Sb Sb Sb Sb Sb Sb Sb Sb Sb Sb Sb U U U U Sb Sb U Sb Sb Sb Sb U Sb Sb Sb Sb, ×1, 22.40, +31.5
Sb Sb U U Sb Sb Sb Sb Sb Sb Sb Sb Sb Sb Sb Sb U U U U Sb Sb Sb U Sb Sb Sb U Sb Sb Sb Sb, ×1, 22.34, +28.4
Sb Sb U U Sb Sb Sb Sb Sb Sb U Sb Sb Sb Sb Sb U U U U Sb Sb Sb Sb Sb Sb Sb U Sb Sb Sb Sb, ×1, 22.30, +31.1
U Sb U Sb Sb Sb Sb Sb U Sb Sb Sb Sb Sb Sb Sb U U U U Sb Sb Sb Sb Sb Sb Sb U Sb Sb Sb Sb, ×1, 22.18, +37.1
U Sb U U Sb Sb Sb Sb Sb Sb Sb Sb Sb U Sb Sb U U U U Sb Sb Sb Sb Sb Sb Sb Sb Sb Sb Sb Sb, ×1, 22.34, +30.2
U Sb U U Sb Sb Sb Sb Sb Sb Sb Sb Sb Sb Sb Sb U U U U Sb Sb Sb Sb Sb Sb U Sb Sb Sb Sb Sb, ×1, 22.41, +32.6
Sb Sb U U U Sb Sb Sb Sb Sb Sb Sb Sb Sb Sb Sb U U U U Sb Sb Sb Sb Sb Sb Sb U Sb Sb Sb Sb, ×1, 22.39, +31.4
U Sb U U Sb U Sb Sb Sb Sb Sb Sb Sb Sb Sb Sb U U Sb U Sb Sb Sb Sb Sb Sb Sb U Sb Sb Sb Sb, ×1, 22.17, +35.8
U Sb U U Sb Sb Sb Sb Sb Sb Sb Sb Sb Sb Sb Sb U U U U Sb U Sb Sb Sb Sb Sb Sb Sb Sb Sb Sb, ×1, 22.32, +28.3
Sb U U U Sb Sb Sb Sb Sb Sb Sb Sb Sb Sb Sb Sb U U U U Sb Sb Sb Sb Sb Sb Sb U Sb Sb Sb Sb, ×1, 22.33, +30.7
U Sb U U Sb Sb Sb Sb Sb Sb Sb Sb U Sb Sb Sb U U Sb U Sb Sb Sb Sb Sb Sb Sb U Sb Sb Sb Sb, ×1, 22.17, +34.8
U Sb U Sb Sb Sb Sb Sb Sb U Sb Sb Sb Sb Sb Sb U U U U Sb Sb Sb Sb Sb Sb Sb U Sb Sb Sb Sb, ×1, 22.20, +36.4
U Sb U U Sb U Sb Sb Sb Sb Sb Sb Sb Sb Sb Sb Sb U U U Sb Sb Sb Sb Sb Sb Sb U Sb Sb Sb Sb, ×1, 22.33, +29.6
U Sb U U Sb Sb Sb Sb Sb Sb U Sb Sb Sb Sb Sb U U U Sb Sb Sb Sb Sb Sb Sb Sb U Sb Sb Sb Sb, ×1, 22.19, +37.3
U Sb U U Sb Sb Sb Sb Sb Sb Sb Sb U Sb Sb Sb Sb U U U Sb Sb Sb Sb Sb Sb Sb U Sb Sb Sb Sb, ×1, 22.32, +30.9
U Sb U U Sb U Sb Sb Sb Sb Sb Sb Sb Sb Sb Sb U Sb U U Sb Sb Sb Sb Sb Sb Sb U Sb Sb Sb Sb, ×1, 22.32, +28.3
U Sb U U Sb Sb Sb Sb Sb Sb Sb Sb Sb Sb U Sb U U U U Sb Sb Sb Sb Sb Sb Sb Sb Sb Sb Sb Sb, ×1, 22.34, +32.2
U Sb U U Sb Sb Sb Sb Sb Sb Sb Sb Sb Sb Sb Sb U U U U Sb Sb U Sb Sb Sb Sb Sb Sb Sb Sb Sb, ×1, 22.39, +31.5
U Sb Sb U Sb Sb Sb Sb Sb Sb Sb Sb Sb Sb U Sb U U U U Sb Sb Sb Sb Sb Sb Sb U Sb Sb Sb Sb, ×1, 22.20, +30.9
U Sb Sb U Sb Sb Sb Sb Sb Sb Sb Sb Sb Sb Sb Sb U U U U Sb Sb U Sb Sb Sb Sb U Sb Sb Sb Sb, ×1, 22.18, +37.2
U Sb U U U Sb Sb Sb Sb Sb Sb Sb Sb Sb Sb Sb U U U Sb Sb Sb Sb Sb Sb Sb Sb U Sb Sb Sb Sb, ×1, 22.18, +37.1
U Sb U U Sb Sb Sb Sb Sb Sb Sb Sb Sb Sb Sb Sb U U U Sb Sb Sb Sb Sb Sb Sb Sb U Sb U Sb Sb, ×1, 22.20, +32.4
U Sb U U Sb Sb Sb Sb Sb Sb Sb Sb U Sb Sb Sb U Sb U U Sb Sb Sb Sb Sb Sb Sb U Sb Sb Sb Sb, ×1, 22.34, +28.1
U Sb U U Sb Sb Sb Sb Sb Sb Sb Sb Sb Sb Sb Sb Sb U U U Sb Sb Sb Sb Sb Sb Sb U Sb Sb Sb U, ×1, 22.33, +29.5
U Sb U U Sb Sb U Sb Sb Sb Sb Sb Sb Sb Sb Sb U U U U Sb Sb Sb Sb Sb Sb Sb Sb Sb Sb Sb Sb, ×1, 22.37, +37.6
U Sb Sb U Sb Sb U Sb Sb Sb Sb Sb Sb Sb Sb Sb U U U U Sb Sb Sb Sb Sb Sb Sb U Sb Sb Sb Sb, ×1, 22.21, +36.8
U Sb U Sb Sb Sb Sb Sb Sb Sb Sb Sb Sb Sb Sb Sb U U U U Sb Sb Sb Sb Sb Sb Sb U U Sb Sb Sb, ×1, 22.19, +35.2
U Sb U U Sb Sb Sb Sb Sb Sb Sb Sb Sb Sb Sb Sb U U U U U Sb Sb Sb Sb Sb Sb Sb Sb Sb Sb Sb, ×1, 22.33, +30.9
U U U U Sb Sb Sb Sb Sb Sb Sb Sb Sb Sb Sb Sb Sb U U U Sb Sb Sb Sb Sb Sb Sb U Sb Sb Sb Sb, ×1, 22.40, +31.5
U Sb Sb U Sb Sb Sb Sb Sb Sb Sb U Sb Sb Sb Sb U U U U Sb Sb Sb Sb Sb Sb Sb U Sb Sb Sb Sb, ×1, 22.19, +34.8
U Sb U U Sb Sb Sb Sb Sb Sb U Sb Sb Sb Sb Sb U Sb U U Sb Sb Sb Sb Sb Sb Sb U Sb Sb Sb Sb, ×1, 22.41, +32.6
U Sb U U Sb Sb Sb Sb Sb Sb Sb Sb Sb Sb Sb Sb Sb U U U Sb Sb Sb Sb Sb Sb Sb U Sb U Sb Sb, ×1, 22.34, +28.5
U Sb U U U Sb Sb Sb Sb Sb Sb Sb Sb Sb Sb Sb Sb U U U Sb Sb Sb Sb Sb Sb Sb U Sb Sb Sb Sb, ×1, 22.35, +27.9
U U U U Sb Sb Sb Sb Sb Sb Sb Sb Sb Sb Sb Sb U Sb U U Sb Sb Sb Sb Sb Sb Sb U Sb Sb Sb Sb, ×1, 22.39, +31.5
U Sb U U Sb Sb Sb Sb U Sb Sb Sb Sb Sb Sb Sb U U U U Sb Sb Sb Sb Sb Sb Sb Sb Sb Sb Sb Sb, ×1, 22.33, +29.6
U Sb U U Sb Sb Sb Sb Sb Sb Sb Sb Sb Sb Sb Sb Sb U U U Sb Sb Sb U Sb Sb Sb U Sb Sb Sb Sb, ×1, 22.41, +32.2
U Sb U U Sb Sb Sb Sb Sb Sb Sb Sb Sb Sb Sb Sb U U Sb U Sb Sb Sb Sb Sb Sb Sb U Sb Sb U Sb, ×1, 22.20, +30.9
U Sb U Sb Sb Sb Sb Sb Sb Sb Sb Sb Sb Sb U Sb U U U U Sb Sb Sb Sb Sb Sb Sb U Sb Sb Sb Sb, ×1, 22.18, +36.3
U Sb U Sb Sb Sb Sb Sb Sb Sb Sb Sb Sb Sb Sb Sb U U U U Sb Sb U Sb Sb Sb Sb U Sb Sb Sb Sb, ×1, 22.18, +35.0
Sb Sb U U Sb Sb Sb Sb Sb Sb Sb Sb U Sb Sb Sb U U U U Sb Sb Sb Sb Sb Sb Sb U Sb Sb Sb Sb, ×1, 22.39, +31.7
U Sb U U Sb Sb Sb Sb Sb Sb Sb Sb Sb Sb Sb Sb U U Sb U Sb Sb Sb Sb Sb Sb Sb U Sb U Sb Sb, ×1, 22.20, +35.7
Sb Sb U U Sb U Sb Sb Sb Sb Sb Sb Sb Sb Sb Sb U U U U Sb Sb Sb Sb Sb Sb Sb U Sb Sb Sb Sb, ×1, 22.39, +33.2
U Sb U U Sb Sb Sb U Sb Sb Sb Sb Sb Sb Sb Sb U U U U Sb Sb Sb Sb Sb Sb Sb Sb Sb Sb Sb Sb, ×1, 22.39, +32.8
U Sb U U Sb Sb Sb Sb Sb Sb Sb Sb Sb Sb Sb Sb U U U U Sb Sb Sb Sb Sb U Sb Sb Sb Sb Sb Sb, ×1, 22.34, +28.4

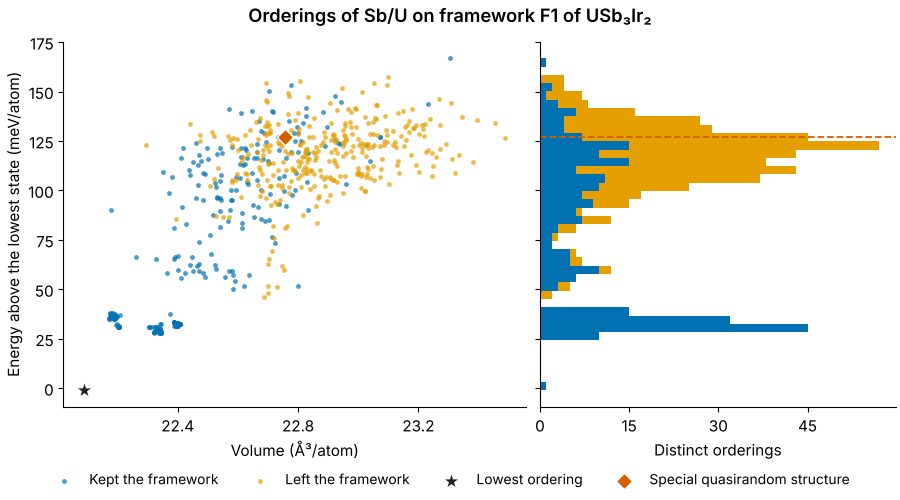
A sample of 587 orderings of Sb/U in the 48-atom cell of framework F1, weighted towards low energies, lies from -1.1 to +166.8 meV/atom once relaxed. The special quasirandom structure lies at +126.8. In 324 the atoms left the framework.
